# Absorption with the atoms in motion: Ra2HoIn2I13, polymorph S1

The nominal charges in Ra2HoIn2I13 are Ra +2, Ho +3, In +3 and I -1.

## Absorption with the atoms in motion, of Ra2HoIn2I13 in polymorph S1

Structure: S1 (P1), 36 atoms

Displacing a supercell's atoms lets light drive transitions that the static crystal forbids, by momentum or by symmetry, and it shifts and smears the allowed ones. So the independent-particle spectrum of the main supercell of 36 atoms, from the calculation of the gap against temperature, is compared at rest and as displaced for 300 K. Each is VASP's, in r²SCAN+rVV10 at the held density, on a 3×3×2 mesh of 9 distinct wave vectors, with Gaussians of 0.1 eV. It is used up to 5.06 eV, within which the empty bands cover every transition. The density comes from one wave vector and the mesh need not have the crystal's symmetry, so directions that should be alike can differ a little.

### At rest

The least gap on the mesh is 2.5957 eV. VASP printed these diagonal components:

```
  frequency dependent IMAGINARY DIELECTRIC FUNCTION (independent particle, no local field effects) density-density
     E(ev)      X         Y         Z
    1.500000    0.000000    0.000000    0.000000
    1.600000    0.000000    0.000000    0.000000
    1.700000    0.000000    0.000000    0.000000
    1.800000    0.000000    0.000000    0.000000
    1.900000    0.000000    0.000000    0.000000
    2.000000    0.000000    0.000000    0.000000
    2.100000    0.000000    0.000000    0.000000
    2.200000    0.000000    0.000000    0.000000
    2.300000    0.000019    0.000005    0.000001
    2.400000    0.003132    0.001322    0.000189
    2.500000    0.079229    0.054129    0.005293
    2.600000    0.398293    0.388764    0.035249
    2.700000    0.656020    0.879624    0.100519
    2.800000    0.582937    0.962770    0.175909
    2.900000    0.741890    0.956370    0.324231
    3.000000    1.105471    1.218715    0.599551
    3.100000    1.309079    1.231840    1.137464
    3.200000    1.329469    1.213796    1.422498
    3.300000    1.447645    1.283190    1.487237
    3.400000    1.552246    1.495843    1.802602
    3.500000    1.660615    1.756755    2.182151
    3.600000    1.469437    1.568365    2.270054
    3.700000    1.365422    1.326717    2.026507
    3.800000    1.385943    1.342007    2.010011
    3.900000    1.443136    1.486566    2.174247
    4.000000    1.823447    1.993420    2.372855
    4.100000    2.184483    2.706859    2.221622
    4.200000    2.141393    2.792837    1.997997
    4.300000    2.037117    2.733038    2.040821
    4.400000    2.336238    2.971054    2.103881
    4.500000    2.667690    3.356900    2.315629
    4.600000    2.705549    3.451389    2.800565
    4.700000    2.486855    2.991161    3.017538
    4.800000    2.373657    2.558510    2.948182
    4.900000    2.447805    2.637297    3.058638
    5.000000    2.609609    2.732798    3.838668
```

### At 300 K, pattern 1, forward

The least gap on the mesh is 2.1639 eV. VASP printed these diagonal components:

```
  frequency dependent IMAGINARY DIELECTRIC FUNCTION (independent particle, no local field effects) density-density
     E(ev)      X         Y         Z
    1.500000    0.000000    0.000000    0.000000
    1.600000    0.000000    0.000000    0.000000
    1.700000    0.000000    0.000000    0.000000
    1.800000    0.000000    0.000000    0.000000
    1.900000    0.000048    0.000011    0.000001
    2.000000    0.008187    0.002154    0.000110
    2.100000    0.202159    0.065372    0.003064
    2.200000    0.865922    0.387315    0.022024
    2.300000    1.179662    0.796908    0.122196
    2.400000    0.820407    0.682159    0.235807
    2.500000    0.393640    0.460953    0.166185
    2.600000    0.460698    0.530037    0.272374
    2.700000    0.535903    0.538495    0.414788
    2.800000    0.783619    0.838969    0.617619
    2.900000    0.970223    1.071069    0.834348
    3.000000    1.148694    1.041379    0.998826
    3.100000    1.317563    1.053526    1.097320
    3.200000    1.370623    1.167839    1.299395
    3.300000    1.414597    1.240112    1.832598
    3.400000    1.369415    1.337193    2.276453
    3.500000    1.373043    1.432110    2.677318
    3.600000    1.537676    1.452774    2.606638
    3.700000    1.778472    1.552238    2.089548
    3.800000    1.985206    1.843554    2.020953
    3.900000    2.360104    1.959630    2.098876
    4.000000    2.559016    2.347852    1.958996
    4.100000    2.350850    2.494270    1.784580
    4.200000    2.324818    2.478715    1.816691
    4.300000    2.488129    2.864261    2.151816
    4.400000    2.478092    3.014133    2.503249
    4.500000    2.560531    3.082906    2.832484
    4.600000    2.562034    2.698669    2.722868
    4.700000    2.577549    2.444831    2.572903
    4.800000    2.703422    2.608111    2.916427
    4.900000    2.928262    2.679124    3.337047
    5.000000    3.112636    2.870475    3.384868
```

### At 300 K, pattern 1, reversed

The least gap on the mesh is 2.2080 eV. VASP printed these diagonal components:

```
  frequency dependent IMAGINARY DIELECTRIC FUNCTION (independent particle, no local field effects) density-density
     E(ev)      X         Y         Z
    1.500000    0.000000    0.000000    0.000000
    1.600000    0.000000    0.000000    0.000000
    1.700000    0.000000    0.000000    0.000000
    1.800000    0.000000    0.000000    0.000000
    1.900000    0.000000    0.000004    0.000000
    2.000000    0.000040    0.001352    0.000009
    2.100000    0.003074    0.057751    0.000714
    2.200000    0.041763    0.379453    0.009336
    2.300000    0.188984    0.656168    0.039408
    2.400000    0.394436    0.996069    0.099327
    2.500000    0.636996    1.512004    0.232887
    2.600000    0.890248    1.667271    0.569392
    2.700000    0.877972    1.458525    0.915622
    2.800000    0.863967    1.531413    1.078137
    2.900000    0.925717    1.269899    1.310765
    3.000000    1.137055    1.059116    1.625002
    3.100000    1.303111    1.012309    1.820051
    3.200000    1.350929    1.177983    1.958374
    3.300000    1.381468    1.289287    1.851182
    3.400000    1.525611    1.278243    1.561321
    3.500000    1.534761    1.295495    1.629262
    3.600000    1.515302    1.330902    1.835428
    3.700000    1.417552    1.383947    1.981623
    3.800000    1.450800    1.735183    2.176743
    3.900000    1.747464    2.361801    2.394247
    4.000000    1.914329    2.849208    2.559562
    4.100000    1.718351    2.639869    2.448348
    4.200000    1.725364    2.685882    2.352527
    4.300000    2.083020    2.951254    2.555021
    4.400000    2.270067    3.040683    2.820629
    4.500000    2.351258    3.266911    3.028064
    4.600000    2.504273    3.222850    3.194073
    4.700000    2.556581    3.019608    3.417877
    4.800000    2.646707    3.221236    3.608946
    4.900000    2.822891    3.478488    3.831532
    5.000000    2.887072    3.309091    3.886356
```

### At 300 K, pattern 2, forward

The least gap on the mesh is 2.2625 eV. VASP printed these diagonal components:

```
  frequency dependent IMAGINARY DIELECTRIC FUNCTION (independent particle, no local field effects) density-density
     E(ev)      X         Y         Z
    1.500000    0.000000    0.000000    0.000000
    1.600000    0.000000    0.000000    0.000000
    1.700000    0.000000    0.000000    0.000000
    1.800000    0.000000    0.000000    0.000000
    1.900000    0.000000    0.000000    0.000000
    2.000000    0.000077    0.000023    0.000002
    2.100000    0.005721    0.004559    0.000181
    2.200000    0.062094    0.140186    0.004186
    2.300000    0.137256    0.770012    0.022771
    2.400000    0.242870    1.262829    0.055638
    2.500000    0.532088    1.140252    0.191908
    2.600000    0.869503    1.316716    0.492930
    2.700000    1.165769    1.382871    0.786240
    2.800000    1.509976    1.201838    1.152898
    2.900000    1.503321    1.123982    1.482743
    3.000000    1.734158    1.036806    1.728021
    3.100000    1.718868    1.123007    2.190381
    3.200000    1.480744    1.288976    2.331574
    3.300000    1.304786    1.302241    2.202382
    3.400000    1.323775    1.256285    1.919149
    3.500000    1.385623    1.157775    1.692897
    3.600000    1.512634    1.161955    1.555524
    3.700000    1.688577    1.285431    1.376634
    3.800000    1.829983    1.544917    1.505573
    3.900000    1.876163    1.878155    1.700062
    4.000000    2.022690    2.197589    1.959107
    4.100000    2.248249    2.720391    2.148716
    4.200000    2.245823    2.689773    2.149866
    4.300000    2.270218    2.707900    2.215963
    4.400000    2.542259    3.289417    2.432062
    4.500000    2.515572    3.731154    2.771296
    4.600000    2.785940    3.883964    3.096698
    4.700000    3.072008    3.444135    3.030416
    4.800000    3.291545    3.150327    3.197338
    4.900000    3.433346    3.068180    3.471766
    5.000000    3.245259    3.283806    3.343881
```

### At 300 K, pattern 2, reversed

The least gap on the mesh is 2.1066 eV. VASP printed these diagonal components:

```
  frequency dependent IMAGINARY DIELECTRIC FUNCTION (independent particle, no local field effects) density-density
     E(ev)      X         Y         Z
    1.500000    0.000000    0.000000    0.000000
    1.600000    0.000000    0.000000    0.000000
    1.700000    0.000000    0.000000    0.000000
    1.800000    0.000018    0.000003    0.000001
    1.900000    0.003055    0.000618    0.000145
    2.000000    0.082245    0.018013    0.003957
    2.100000    0.478107    0.128499    0.024901
    2.200000    0.786586    0.292023    0.053820
    2.300000    0.348118    0.276336    0.046675
    2.400000    0.293372    0.457300    0.102386
    2.500000    0.383793    0.623649    0.206326
    2.600000    0.470147    0.683305    0.274695
    2.700000    1.004522    1.149266    0.491062
    2.800000    1.385509    1.243796    0.805898
    2.900000    1.193619    1.339353    1.098745
    3.000000    1.076506    1.524088    1.281234
    3.100000    1.102695    1.517632    1.173252
    3.200000    1.261260    1.455233    1.205762
    3.300000    1.277231    1.577069    1.382127
    3.400000    1.141649    1.533979    1.507135
    3.500000    1.109696    1.438466    1.585377
    3.600000    1.226184    1.451614    1.657605
    3.700000    1.288287    1.561544    2.028083
    3.800000    1.492696    1.809847    2.104629
    3.900000    2.099660    2.545729    2.029275
    4.000000    1.864716    2.163208    1.981417
    4.100000    1.715164    2.008826    2.012525
    4.200000    1.812452    2.624571    2.248102
    4.300000    1.794621    2.740282    2.241219
    4.400000    1.923901    2.671307    2.563273
    4.500000    2.050318    2.737167    2.916859
    4.600000    2.190091    2.966752    2.911139
    4.700000    2.537735    2.998091    3.374493
    4.800000    2.883737    2.935537    3.945663
    4.900000    2.943300    2.796503    3.800378
    5.000000    3.238720    3.076837    3.747955
```

### The onset and the weight

VASP's data file has the same curves more finely. Averaged over the three directions, over steps of 0.02 eV, and over each pair of arrangements, they are:

```
E (eV), at rest, pattern 1, pattern 2
1.86 0.0000 0.0000 0.0001
1.88 0.0000 0.0000 0.0003
1.90 0.0000 0.0000 0.0007
1.92 0.0000 0.0000 0.0015
1.94 0.0000 0.0001 0.0030
1.96 0.0000 0.0003 0.0058
1.98 0.0000 0.0008 0.0104
2.00 0.0000 0.0021 0.0176
2.02 0.0000 0.0046 0.0279
2.04 0.0000 0.0096 0.0420
2.06 0.0000 0.0186 0.0601
2.08 0.0000 0.0334 0.0820
2.10 0.0000 0.0559 0.1071
2.12 0.0000 0.0875 0.1342
2.14 0.0000 0.1282 0.1613
2.16 0.0000 0.1767 0.1863
2.18 0.0000 0.2298 0.2072
2.20 0.0000 0.2842 0.2228
2.22 0.0000 0.3364 0.2334
2.24 0.0000 0.3843 0.2404
2.26 0.0000 0.4272 0.2467
2.28 0.0000 0.4647 0.2548
2.30 0.0000 0.4968 0.2672
2.32 0.0000 0.5224 0.2854
2.34 0.0001 0.5398 0.3094
2.36 0.0002 0.5476 0.3384
2.38 0.0007 0.5461 0.3702
2.40 0.0016 0.5379 0.4022
2.42 0.0036 0.5282 0.4318
2.44 0.0077 0.5227 0.4570
2.46 0.0150 0.5264 0.4777
2.48 0.0274 0.5416 0.4955
2.50 0.0468 0.5676 0.5132
2.52 0.0748 0.6014 0.5342
2.54 0.1123 0.6385 0.5611
2.56 0.1593 0.6747 0.5951
2.58 0.2141 0.7063 0.6366
2.60 0.2742 0.7312 0.6849
2.62 0.3366 0.7487 0.7395
2.64 0.3979 0.7601 0.7996
2.66 0.4550 0.7683 0.8639
2.68 0.5049 0.7771 0.9305
2.70 0.5446 0.7907 0.9964
2.72 0.5719 0.8118 1.0580
2.74 0.5859 0.8411 1.1120
2.76 0.5880 0.8767 1.1564
2.78 0.5820 0.9150 1.1907
2.80 0.5742 0.9520 1.2162
2.82 0.5709 0.9843 1.2354
2.84 0.5777 1.0104 1.2504
2.86 0.5975 1.0309 1.2636
2.88 0.6304 1.0479 1.2765
2.90 0.6747 1.0637 1.2904
2.92 0.7274 1.0808 1.3066
2.94 0.7860 1.1001 1.3257
2.96 0.8479 1.1218 1.3478
2.98 0.9113 1.1450 1.3721
3.00 0.9745 1.1683 1.3967
3.02 1.0354 1.1905 1.4196
3.04 1.0923 1.2111 1.4389
3.06 1.1436 1.2301 1.4537
3.08 1.1882 1.2485 1.4640
3.10 1.2257 1.2674 1.4709
3.12 1.2561 1.2879 1.4759
3.14 1.2799 1.3104 1.4808
3.16 1.2980 1.3348 1.4869
3.18 1.3114 1.3608 1.4949
3.20 1.3219 1.3875 1.5039
3.22 1.3314 1.4142 1.5123
3.24 1.3425 1.4400 1.5180
3.26 1.3576 1.4636 1.5194
3.28 1.3786 1.4843 1.5157
3.30 1.4064 1.5013 1.5074
3.32 1.4406 1.5148 1.4961
3.34 1.4799 1.5257 1.4834
3.36 1.5228 1.5356 1.4707
3.38 1.5686 1.5459 1.4586
3.40 1.6171 1.5582 1.4470
3.42 1.6686 1.5733 1.4355
3.44 1.7227 1.5914 1.4239
3.46 1.7769 1.6121 1.4126
3.48 1.8266 1.6344 1.4026
3.50 1.8654 1.6569 1.3952
3.52 1.8870 1.6776 1.3919
3.54 1.8869 1.6946 1.3935
3.56 1.8644 1.7066 1.4003
3.58 1.8228 1.7126 1.4120
3.60 1.7691 1.7128 1.4278
3.62 1.7118 1.7086 1.4466
3.64 1.6593 1.7020 1.4677
3.66 1.6174 1.6964 1.4902
3.68 1.5890 1.6951 1.5137
3.70 1.5735 1.7012 1.5382
3.72 1.5680 1.7168 1.5641
3.74 1.5686 1.7427 1.5928
3.76 1.5718 1.7779 1.6259
3.78 1.5755 1.8207 1.6661
3.80 1.5794 1.8690 1.7152
3.82 1.5856 1.9212 1.7740
3.84 1.5973 1.9764 1.8402
3.86 1.6188 2.0340 1.9086
3.88 1.6533 2.0935 1.9712
3.90 1.7021 2.1536 2.0203
3.92 1.7637 2.2122 2.0502
3.94 1.8343 2.2661 2.0604
3.96 1.9098 2.3117 2.0551
3.98 1.9866 2.3453 2.0427
4.00 2.0632 2.3638 2.0321
4.02 2.1386 2.3652 2.0306
4.04 2.2112 2.3498 2.0420
4.06 2.2777 2.3200 2.0665
4.08 2.3324 2.2810 2.1014
4.10 2.3697 2.2398 2.1424
4.12 2.3860 2.2042 2.1848
4.14 2.3823 2.1819 2.2243
4.16 2.3634 2.1781 2.2572
4.18 2.3371 2.1952 2.2808
4.20 2.3111 2.2316 2.2946
4.22 2.2903 2.2830 2.2998
4.24 2.2764 2.3430 2.3005
4.26 2.2687 2.4050 2.3020
4.28 2.2666 2.4636 2.3101
4.30 2.2709 2.5151 2.3292
4.32 2.2846 2.5584 2.3613
4.34 2.3110 2.5944 2.4052
4.36 2.3520 2.6260 2.4577
4.38 2.4066 2.6563 2.5141
4.40 2.4706 2.6880 2.5701
4.42 2.5385 2.7226 2.6224
4.44 2.6051 2.7594 2.6693
4.46 2.6675 2.7958 2.7112
4.48 2.7253 2.8283 2.7497
4.50 2.7800 2.8530 2.7871
4.52 2.8327 2.8671 2.8253
4.54 2.8832 2.8691 2.8648
4.56 2.9285 2.8598 2.9042
4.58 2.9641 2.8413 2.9408
4.60 2.9847 2.8174 2.9720
4.62 2.9865 2.7928 2.9967
4.64 2.9689 2.7721 3.0160
4.66 2.9339 2.7592 3.0333
4.68 2.8862 2.7566 3.0525
4.70 2.8318 2.7656 3.0765
4.72 2.7764 2.7858 3.1063
4.74 2.7251 2.8161 3.1403
4.76 2.6816 2.8550 3.1752
4.78 2.6486 2.9006 3.2074
4.80 2.6276 2.9509 3.2335
4.82 2.6194 3.0035 3.2513
4.84 2.6243 3.0554 3.2603
4.86 2.6420 3.1036 3.2615
4.88 2.6725 3.1454 3.2577
4.90 2.7153 3.1790 3.2524
4.92 2.7699 3.2039 3.2498
4.94 2.8348 3.2208 3.2536
4.96 2.9075 3.2316 3.2663
4.98 2.9841 3.2380 3.2895
5.00 3.0600 3.2416 3.3234
5.02 3.1312 3.2433 3.3674
5.04 3.1953 3.2433 3.4206
```

Each is summed from zero, a row standing for 0.01 eV on either side, and the table gives the photon energy by which the area reaches each value. Areas are used since the mesh leaves spikes in the curve itself.

| Area under ε₂ from zero (eV) | Reached at rest by (eV) | At 300 K, pattern 1 (eV) | At 300 K, pattern 2 (eV) | Shift (meV) |
| --- | --- | --- | --- | --- |
| 0.01 | 2.575 | 2.168 | 2.131 | −426 ± 19 |
| 0.03 | 2.641 | 2.237 | 2.230 | −408 ± 4 |
| 0.1 | 2.773 | 2.379 | 2.445 | −361 ± 33 |
| 0.3 | 3.041 | 2.692 | 2.730 | −330 ± 19 |
| 1 | 3.522 | 3.297 | 3.244 | −251 ± 26 |
| 3 | 4.500 | 4.318 | 4.352 | −165 ± 17 |

The area in each window, in eV, shows how the motion changes the absorption there.

| Window (eV) | At rest | At 300 K |
| --- | --- | --- |
| 1.5 to 2.0 | 0.0000 | 0.0003 ± 0.0003 |
| 2.0 to 2.5 | 0.0016 | 0.1454 ± 0.0193 |
| 2.5 to 3.0 | 0.2562 | 0.4775 ± 0.0365 |
| 3.0 to 3.5 | 0.7003 | 0.7233 ± 0.0105 |
| 3.5 to 4.0 | 0.8572 | 0.8934 ± 0.0518 |
| 4.0 to 4.5 | 1.1853 | 1.2003 ± 0.0276 |
| 4.5 to 5.0 | 1.4070 | 1.5178 ± 0.0410 |

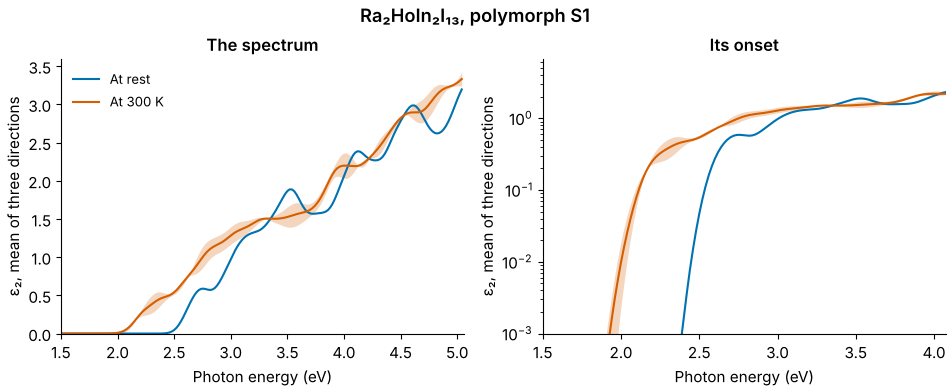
The imaginary part of the permittivity in a supercell of 36 atoms, at rest and displaced as at 300 K, on a linear and a logarithmic scale. The shading spans the two pairs of arrangements. Both curves have the same Gaussian smearing of 0.1 eV.

### Limits

The mesh's least gap at rest is 2.60 eV, against 2.55 eV at the wave vectors where the gap's shift is followed. A mesh this coarse can leave false peaks in either curve, and no finer one was tried.

The smallest areas can follow the smearing's tail and each arrangement's outermost levels, whose least gaps on the mesh are 2.16, 2.21, 2.26 and 2.11 eV. Those depend on the supercell's size, so these shifts aren't the gap's.

Electrons and holes don't interact, the gap is that of r²SCAN+rVV10, and spin–orbit coupling, thermal expansion and polar waves longer than the supercell are left out.

The bars are half the difference between two pairs of arrangements, and at least one in the last digit. They cover sampling alone, and two pairs can agree by chance.

The displacements are those of PET-MAD's harmonic phonons, and DFT's restoring work on them is 1.28 times the harmonic one.

### Wall time and hardware

VASP, r²SCAN+rVV10, self-consistent density and optical spectrum of a supercell of 36 atoms: a median of 26 min of wall time each (17 to 28 over 5 runs, to the nearest minute), on 16 virtual x86-64 CPUs of shared hosts
